# Thermoelectric transport: Rb3Er2Cl3O12, polymorph S3

The bands are VASP's, in r²SCAN, with a Hubbard U where the polymorph has one.

The nominal charges in Rb3Er2Cl3O12 are Rb +1, Er +3, Cl +5 and O -2.

## Thermoelectric transport in Rb3Er2Cl3O12 (S3)

The values are those of state S3, which stands for the polymorph. The bands, and any rates of scattering, are those of the calculation of the carriers.

### From the bands alone

The Seebeck coefficient S is the mean entropy that a carrier takes with it, over its charge. It depends on how the time between collisions changes with energy, and not on its size, so with few carriers, all of one kind, the bands nearly settle it. Rigid bands are filled to each doping. Two simple models show how much it hangs on the scattering: one time for all carriers, and a rate in proportion to the density of states, as sound waves give. σ/τ is the conductivity for each second of that one time. A mean S is tr(σS)/tr σ, in which each direction counts by its conductivity, so off-diagonal terms can put it outside the three entries shown. The second model's rate can turn the sign of S, which is that model's doing and no prediction. Where heat excites about as many carriers as the doping gives, electrons and holes cancel in S, which then hangs on the gap and on the ratio of their times.

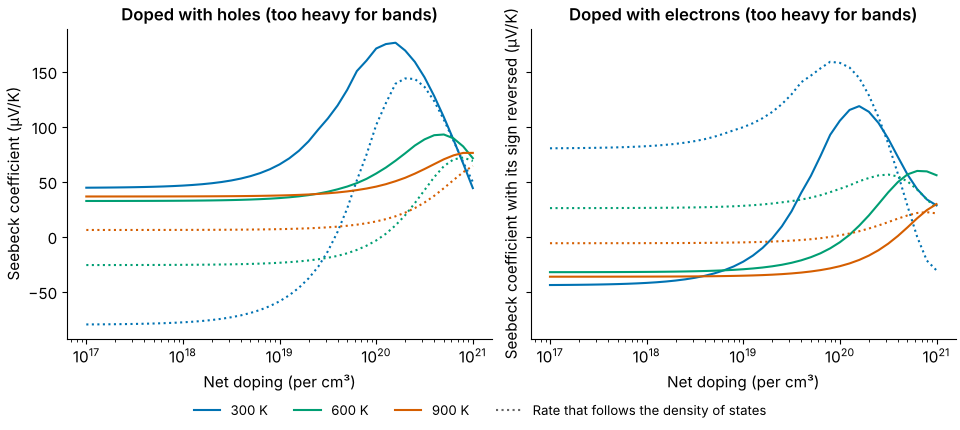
The Seebeck coefficient of Rb3Er2Cl3O12 (S3) from its bands alone, for grains side by side. Solid lines give every carrier the same time between collisions, and dotted ones a rate of scattering in proportion to the density of states. Where the carriers are too heavy for bands, the values are only formal.

With holes, which are too heavy for band transport, so that these are formal values, BoltzTraP2's sums give the following, with S in μV/K:

| T (K) | Net doping per cm³ | Fermi level into the band (eV) | S xx | S yy | S zz | Mean S | Mean S in the second model | σ/τ (S/(m s)) |
| --- | --- | --- | --- | --- | --- | --- | --- | --- |
| 300 | 10¹⁷ | −0.058 | −249 | +317 | −59 | +44 | −80 | 3.97×10¹⁷ |
| 300 | 3×10¹⁷ | −0.058 | −250 | +317 | −59 | +45 | −79 | 3.97×10¹⁷ |
| 300 | 10¹⁸ | −0.057 | −250 | +316 | −58 | +46 | −78 | 3.97×10¹⁷ |
| 300 | 3×10¹⁸ | −0.057 | −250 | +314 | −56 | +51 | −74 | 3.99×10¹⁷ |
| 300 | 10¹⁹ | −0.055 | −253 | +308 | −48 | +66 | −59 | 4.04×10¹⁷ |
| 300 | 3×10¹⁹ | −0.049 | −259 | +293 | −22 | +105 | −17 | 4.24×10¹⁷ |
| 300 | 10²⁰ | −0.031 | −227 | +243 | +75 | +171 | +101 | 5.95×10¹⁷ |
| 300 | 3×10²⁰ | 0.000 | +52 | +166 | +148 | +149 | +139 | 1.31×10¹⁸ |
| 300 | 10²¹ | +0.060 | +129 | +41 | +86 | +44 | +50 | 3.22×10¹⁸ |
| 600 | 10¹⁷ | −0.066 | −150 | +212 | +35 | +32 | −26 | 1.18×10¹⁸ |
| 600 | 3×10¹⁷ | −0.066 | −150 | +212 | +35 | +32 | −26 | 1.18×10¹⁸ |
| 600 | 10¹⁸ | −0.066 | −150 | +212 | +36 | +33 | −26 | 1.18×10¹⁸ |
| 600 | 3×10¹⁸ | −0.066 | −150 | +212 | +36 | +33 | −25 | 1.18×10¹⁸ |
| 600 | 10¹⁹ | −0.065 | −150 | +211 | +38 | +35 | −24 | 1.18×10¹⁸ |
| 600 | 3×10¹⁹ | −0.062 | −150 | +207 | +44 | +40 | −20 | 1.19×10¹⁸ |
| 600 | 10²⁰ | −0.051 | −147 | +195 | +63 | +57 | −4 | 1.23×10¹⁸ |
| 600 | 3×10²⁰ | −0.024 | −116 | +160 | +107 | +87 | +39 | 1.46×10¹⁸ |
| 600 | 10²¹ | +0.051 | +52 | +75 | +128 | +71 | +69 | 2.52×10¹⁸ |
| 900 | 10¹⁷ | −0.068 | −110 | +177 | +64 | +36 | +6 | 1.71×10¹⁸ |
| 900 | 3×10¹⁷ | −0.068 | −110 | +177 | +64 | +36 | +6 | 1.71×10¹⁸ |
| 900 | 10¹⁸ | −0.068 | −110 | +177 | +64 | +37 | +6 | 1.71×10¹⁸ |
| 900 | 3×10¹⁸ | −0.068 | −110 | +177 | +64 | +37 | +6 | 1.71×10¹⁸ |
| 900 | 10¹⁹ | −0.067 | −110 | +177 | +65 | +37 | +7 | 1.71×10¹⁸ |
| 900 | 3×10¹⁹ | −0.064 | −109 | +175 | +68 | +39 | +8 | 1.72×10¹⁸ |
| 900 | 10²⁰ | −0.056 | −107 | +169 | +78 | +45 | +14 | 1.75×10¹⁸ |
| 900 | 3×10²⁰ | −0.033 | −95 | +152 | +103 | +60 | +30 | 1.86×10¹⁸ |
| 900 | 10²¹ | +0.042 | −9 | +101 | +135 | +76 | +64 | 2.48×10¹⁸ |

With four different tenths of the k-points left out of the fit, the mean S at 300 K and 10¹⁹ holes per cm³ is +65.9, +65.2, +66.3 and +65.0.

With electrons, which are too heavy for band transport, so that these are formal values, BoltzTraP2's sums give the following, with S in μV/K:

| T (K) | Net doping per cm³ | Fermi level into the band (eV) | S xx | S yy | S zz | Mean S | Mean S in the second model | σ/τ (S/(m s)) |
| --- | --- | --- | --- | --- | --- | --- | --- | --- |
| 300 | 10¹⁷ | −0.040 | −249 | +317 | −59 | +44 | −80 | 3.97×10¹⁷ |
| 300 | 3×10¹⁷ | −0.040 | −249 | +317 | −60 | +44 | −81 | 3.96×10¹⁷ |
| 300 | 10¹⁸ | −0.040 | −249 | +318 | −60 | +42 | −82 | 3.96×10¹⁷ |
| 300 | 3×10¹⁸ | −0.039 | −249 | +320 | −63 | +38 | −86 | 3.94×10¹⁷ |
| 300 | 10¹⁹ | −0.037 | −245 | +326 | −69 | +23 | −99 | 3.93×10¹⁷ |
| 300 | 3×10¹⁹ | −0.031 | −232 | +340 | −80 | −20 | −127 | 4.04×10¹⁷ |
| 300 | 10²⁰ | −0.012 | −187 | +373 | −79 | −105 | −158 | 5.27×10¹⁷ |
| 300 | 3×10²⁰ | +0.029 | −99 | +162 | −24 | −92 | −90 | 1.12×10¹⁸ |
| 300 | 10²¹ | +0.115 | −26 | −71 | −67 | −28 | +31 | 2.11×10¹⁸ |
| 600 | 10¹⁷ | −0.032 | −150 | +212 | +35 | +32 | −26 | 1.18×10¹⁸ |
| 600 | 3×10¹⁷ | −0.032 | −150 | +212 | +35 | +32 | −26 | 1.18×10¹⁸ |
| 600 | 10¹⁸ | −0.032 | −150 | +212 | +35 | +32 | −26 | 1.18×10¹⁸ |
| 600 | 3×10¹⁸ | −0.031 | −150 | +213 | +34 | +32 | −27 | 1.18×10¹⁸ |
| 600 | 10¹⁹ | −0.030 | −150 | +214 | +33 | +30 | −28 | 1.18×10¹⁸ |
| 600 | 3×10¹⁹ | −0.027 | −149 | +218 | +27 | +24 | −32 | 1.17×10¹⁸ |
| 600 | 10²⁰ | −0.017 | −146 | +228 | +8 | +5 | −43 | 1.17×10¹⁸ |
| 600 | 3×10²⁰ | +0.013 | −126 | +246 | −33 | −38 | −57 | 1.26×10¹⁸ |
| 600 | 10²¹ | +0.096 | −69 | +117 | −77 | −56 | −25 | 1.90×10¹⁸ |
| 900 | 10¹⁷ | −0.030 | −110 | +177 | +63 | +36 | +6 | 1.71×10¹⁸ |
| 900 | 3×10¹⁷ | −0.030 | −110 | +177 | +63 | +36 | +6 | 1.71×10¹⁸ |
| 900 | 10¹⁸ | −0.030 | −110 | +177 | +63 | +36 | +6 | 1.71×10¹⁸ |
| 900 | 3×10¹⁸ | −0.030 | −110 | +178 | +63 | +36 | +6 | 1.71×10¹⁸ |
| 900 | 10¹⁹ | −0.029 | −110 | +178 | +62 | +36 | +5 | 1.71×10¹⁸ |
| 900 | 3×10¹⁹ | −0.027 | −110 | +180 | +59 | +34 | +4 | 1.70×10¹⁸ |
| 900 | 10²⁰ | −0.018 | −111 | +185 | +48 | +27 | −1 | 1.68×10¹⁸ |
| 900 | 3×10²⁰ | +0.005 | −108 | +198 | +17 | +8 | −12 | 1.67×10¹⁸ |
| 900 | 10²¹ | +0.080 | −78 | +203 | −60 | −30 | −21 | 1.89×10¹⁸ |

With four different tenths of the k-points left out of the fit, the mean S at 300 K and 10¹⁹ electrons per cm³ is +23.1, +22.2, +23.5 and +22.0.

### Limits

The error bar on a Seebeck coefficient from the bands alone is its largest change when a tenth of the k-points is left out of the fit. That covers the sampling alone, and not the functional or the model. Heat excites so many carriers across this gap that a net doping of 10¹⁷ means 4.7×10¹⁹ holes or 4.7×10¹⁹ electrons per cm³ at 300 K, and the masses are for those. Spin–orbit coupling is left out of S3, though heavy elements make up much of a band edge in the run that relaxed the cell, so that side's mass is uncertain. No Hubbard term is added. The moments were started parallel, which needn't be the lowest order, and the cell ended with 16.0 μB. That state is kept at every temperature. That parts the two spins' edges by 4 meV for holes and over 1.2 eV for electrons. Once heat disorders the moments both spins would count alike, which can double a band's effective density of states and add up to (k/e) ln 2 to the size of its Seebeck coefficient. Any open shell's filling is the one in which the run settled, and wasn't compared with others. The 4f electrons are held in the core, so their levels and moments, which may trap or scatter carriers, are left out. No power factor is given. Moments that heat has disordered would scatter the carriers and change their bands, which this calculation leaves out. The holes are so heavy that they may hop, and the Seebeck coefficient of a band then doesn't apply. The electrons are so heavy that they may hop, and the Seebeck coefficient of a band then doesn't apply. The bands are taken as rigid, and as they are at 0 K. Whether the crystal can be doped so far, or survives these temperatures, isn't decided here.
